# Growing a film: the amorphous limit and substrates: NaCuAgAuO2, polymorph F1

The nominal charges in NaCuAgAuO2 are Na +1, Cu +1, Ag +1, Au +1 and O -2.

Five copies of S1, of 96 atoms each, were melted in the learned potential at 2500 K, which is superheated and no melting point, and held there for 8 ps. Each liquid was relaxed as it stood, and also cooled from 1875 to 500 K at 43 K/ps and then relaxed.

To melt it, the crystal was expanded and heated in steps. The slowest element's mean square displacement in each step, as the median of the five, and then in each held liquid over its second half:
```
1200 K  0.33 Å²
1600 K  0.75 Å²
2000 K  3.04 Å²
2500 K  10.04 Å²
in the liquids: 16.2 16.0 15.5 15.2 21.2 Å²
```

Energies in meV/atom at 0 K. Strongest Bragg peak (S1 has 0.99; above 0.5 not counted as a glass). Share of the nominal anions bonded to another one.
```
melt  quench   E - E(S1)  V/V(S1)  Bragg peak  paired anions
   1  at once     +268.3     1.16        0.07           0.06
   2  at once     +276.7     1.17        0.08           0.12
   3  at once     +260.9     1.12        0.08           0.00
   4  at once     +277.2     1.15        0.09           0.12
   5  at once     +270.9     1.09        0.09           0.19
   1  cooled      +220.4     1.11        0.09           0.00
   2  cooled      +222.1     1.11        0.09           0.12
   3  cooled      +223.5     1.11        0.09           0.06
   4  cooled      +228.6     1.10        0.10           0.06
   5  cooled      +219.8     1.15        0.09           0.00
at once: 5 glasses, lowest +260.9, mean +270.8, standard deviation 6.7
cooled: 5 glasses, lowest +219.8, mean +222.9, standard deviation 3.5
```

The samples are small and were cooled in picoseconds, so a real amorphous film would lie lower, and the limit is an upper bound. The standard deviation is between melts, and leaves out the error of the potential. Only lattices were compared, with nothing calculated of the interface or of reactions at it. Matches in large cells often arise by chance. The glasses have more bonds between anions than the crystal, so they aren't quite the same compound in another arrangement.

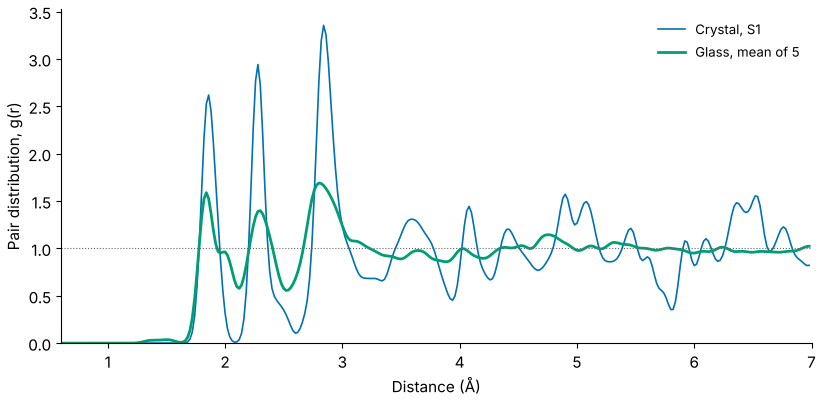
The pair distribution of all atoms in S1 and in the cooled glasses, broadened by 0.05 Å.

Each close polymorph's matches follow. Planes are indexed in the conventional cell on the first line, and a positive strain stretches the film.

```
F1: P2_1/m, a b c 5.995 2.813 18.756, angles 90.0 90.7 90.0, from DFT, at this ordering's positions with shared sites taken as one
substrate  face        film plane  cells, film:substrate  area (Å²)  film's strains (%)
LiF        (0 0 1)     (1 0 -1)                      1:7       55.4  +0.31 -0.04
Pt         (1 1 1)     (1 0 -1)                      1:8       53.5  -1.25 -1.93
KTaO3      (1 1 1)     (1 0 -1)                      2:4      109.9  +0.09 -0.60
ZnO        (0 0 0 1)   (1 0 -1)                     2:12      108.5  -0.54 -1.22
NaCl       (0 0 1)     (1 0 -1)                      2:7      107.9  -1.00 -1.34
SrTiO3     (1 1 1)     (1 0 0)                       2:4      105.2  +1.79 -2.05
substrates that match: 9 of 29, the first 6 shown
```

Those substrates' conventional cells, in Å, as relaxed in r²SCAN+rVV10:
```
LiF      Fm-3m     3.977 3.977 3.977
Pt       Fm-3m     3.929 3.929 3.929
KTaO3    Pm-3m     3.982 3.982 3.982
ZnO      P6_3mc    3.231 3.231 5.201
NaCl     Fm-3m     5.551 5.551 5.551
SrTiO3   Pm-3m     3.897 3.897 3.897
```
